# The orderings of KGdAl8O14 on framework F1

The nominal charges in KGdAl8O14 are K +1, Gd +3, Al +3 and O -2. This lists ways in which its elements can be arranged on one framework, each relaxed, atoms and cell together. These energies come from a learned interatomic potential, not from DFT, and are for static structures at zero pressure.

Framework F1 was taken from state S1. In its cell of 48 atoms, K and Gd share sites, which gives 6 arrangements. With the shared sites taken as alike it has space group P63/m, and 8 symmetry operations map the cell on itself. Symmetry leaves 3 distinct ones, and all were relaxed.

The mean cell, in Å and degrees: a 4.839, b 8.388, c 12.943, α 90.0, β 90.0, γ 90.0
Its other atoms, in fractional coordinates:
Al 0.999 0.999 0.383
Al 0.000 0.001 0.882
Al 0.000 0.001 0.618
Al 0.999 0.999 0.117
Al 0.500 0.833 0.494
Al 0.500 0.167 0.996
Al 0.500 0.167 0.504
Al 0.500 0.833 0.006
Al 0.500 0.501 0.382
Al 0.500 0.499 0.882
Al 0.500 0.499 0.618
Al 0.500 0.501 0.118
Al 0.000 0.333 0.492
Al 0.000 0.667 0.994
Al 0.000 0.667 0.506
Al 0.000 0.333 0.008
O 0.995 0.993 0.250
O 0.002 0.006 0.750
O 0.182 0.173 0.414
O 0.349 0.996 0.920
O 0.332 0.675 0.919
O 0.669 0.323 0.415
O 0.648 0.004 0.416
O 0.820 0.828 0.919
O 0.820 0.829 0.581
O 0.648 0.004 0.084
O 0.669 0.323 0.085
O 0.332 0.676 0.581
O 0.349 0.996 0.580
O 0.182 0.173 0.086
O 0.506 0.505 0.250
O 0.496 0.498 0.750
O 0.683 0.674 0.418
O 0.848 0.495 0.920
O 0.832 0.176 0.922
O 0.169 0.822 0.418
O 0.149 0.505 0.415
O 0.320 0.328 0.922
O 0.320 0.328 0.578
O 0.149 0.505 0.085
O 0.169 0.822 0.082
O 0.832 0.176 0.578
O 0.848 0.495 0.580
O 0.683 0.674 0.082
The shared sites:
1 0.500 0.166 0.250
2 0.501 0.833 0.750
3 0.993 0.668 0.250
4 0.006 0.332 0.750

Each line gives the elements on the shared sites in that order, the space group before relaxing if it isn't P1, the number of arrangements that symmetry makes the same as this one, the relaxed volume in Å³/atom, and the energy in meV per atom above the lowest state of KGdAl8O14 that the search found. 

K K Gd Gd, P21/m, ×2, 10.93, 0.0
Gd K Gd K, P-6, ×2, 10.96, +3.3
Gd K K Gd, P21/m, ×2, 10.95, +3.6

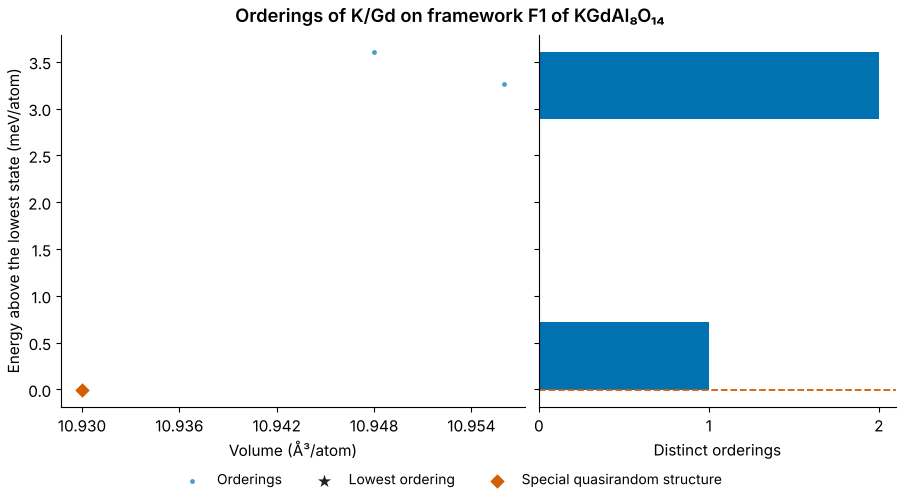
The 3 distinct orderings of K/Gd in the 48-atom cell of framework F1 lie from 0.0 to +3.6 meV/atom once relaxed. The special quasirandom structure lies at 0.0. The mean over all arrangements is +2.3.
